# Thermal conductivity of the lattice: Zn3Ga8Co, polymorph F2 (part 1 of 2)

Zn3Ga8Co is treated as an alloy, with no charges.

The phonons here are calculated in the learned interatomic potential that was used for the structure search.

Phonons carry heat in two ways. Each mode travels as a particle until it is scattered, which gives κ = Σ c·v·v·τ/V from its heat capacity c, group velocity v and lifetime τ. Where branches lie closer together than their widths, heat also passes between them like a wave. That second part, the coherence, comes from the terms of the Green–Kubo formula that join two different branches at one wave vector, each weighted by a Lorentzian of their difference in frequency with the sum of their widths. It is negligible in simple crystals, but its share grows with temperature, and it can dominate in large or soft cells. Both need the modes' widths, and so the cubic part of the energy.

Polymorph F2 is an ensemble of orderings. The values are for ordering F2-183 (P1, 48 atoms) and ordering F2-567 (P1, 48 atoms), which stand for 85% and 12% of its weight at 300 K, each for itself and for any uncalculated orderings that are assigned to it. Its values are their averages with those weights, scaled to add up to one, at every temperature, and a spread is their weighted standard deviation. Each is a periodic ordering, so disorder within a crystal isn't included.

## Ordering F2-183

The structure (48 atoms in the primitive cell) is at rest in the potential, and its harmonic constants come from a supercell of 2544 atoms.

### How anharmonic it is

Six supercells were drawn at each temperature from the harmonic phonons' own distribution of displacements, with zero-point motion and without modes under 0.3 THz. The measure is the rms of the force that the harmonic constants miss, over the rms of the whole force. The test's supercell is smaller than the phonons', and has harmonic constants of its own. Perturbation theory is taken here to be rough where that passes 0.4.

| T (K) | All atoms | Co | Zn | Ga |
| --- | --- | --- | --- | --- |
| 100 | 0.198 | 0.153 | 0.230 | 0.201 |
| 300 | 0.372 | 0.248 | 0.416 | 0.385 |
| 600 | 0.566 | 0.337 | 0.658 | 0.555 |

### Third-order force constants

Each atom of the primitive cell was moved by ±0.03 Å along each axis, together with each atom within 5.43 Å of it, in a supercell of 96 atoms. That took 69,840 supercells. From the force F on a third atom, Φ = −[F(+,+) − F(+,−) − F(−,+) + F(−,−)]/(4h²), where h is the step. The constants were kept for the 40,518 ordered sets of three atoms, the first in the primitive cell, that all lie within that range of one another. They should not depend on the order of the three, and averaging over the orders changed them by 2.69%. They should also sum to zero over any one atom, since moving the whole crystal costs nothing. The cut-off breaks that rule slightly, and restoring it changed them by 1.76%.

### Widths

A mode decays into two others, or merges with one, at a rate given by the golden rule, and its width is that rate over 2π. The sum runs over a mesh of 96 wave vectors, of which 52 are distinct, with tetrahedra for the conservation of energy. Natural isotopes add a width that doesn't depend on temperature. Widths here are full widths in THz, and a lifetime is τ = 1/(2π × width). These are the optical modes at Γ. The rule fails for a mode that is wider than its frequency, and overstates the isotopes' width in a flat branch.

| Mode | THz | Width at 100 K | 300 K | 600 K | From isotopes | Lifetime at 300 K (ps) |
| --- | --- | --- | --- | --- | --- | --- |
| 4 | 0.75 | 0.1044 | 0.3310 | 0.6659 | 0.0001 | 0.481 |
| 5 | 0.78 | 0.0837 | 0.2648 | 0.5327 | 0.0003 | 0.600 |
| 6 | 1.00 | 0.0486 | 0.1580 | 0.3187 | 0.0001 | 1.01 |
| 7 | 1.02 | 0.0605 | 0.1950 | 0.3930 | 0.0001 | 0.815 |
| 8 | 1.10 | 0.1247 | 0.3914 | 0.7867 | 0.0001 | 0.406 |
| 9 | 1.13 | 0.0605 | 0.1939 | 0.3904 | 0.0001 | 0.820 |
| 10 | 1.20 | 0.1022 | 0.3211 | 0.6455 | 0.0002 | 0.495 |
| 11 | 1.24 | 0.0572 | 0.1845 | 0.3719 | 0.0002 | 0.862 |
| 12 | 1.31 | 0.0809 | 0.2580 | 0.5193 | 0.0003 | 0.616 |
| 13 | 1.33 | 0.0621 | 0.1989 | 0.4006 | 0.0002 | 0.799 |
| 14 | 1.36 | 0.0520 | 0.1678 | 0.3382 | 0.0002 | 0.947 |
| 15 | 1.38 | 0.0423 | 0.1368 | 0.2758 | 0.0002 | 1.16 |
| 16 | 1.49 | 0.0490 | 0.1594 | 0.3215 | 0.0003 | 0.997 |
| 17 | 1.51 | 0.0597 | 0.1916 | 0.3859 | 0.0003 | 0.829 |
| 18 | 1.55 | 0.0512 | 0.1652 | 0.3331 | 0.0003 | 0.961 |
| 19 | 1.59 | 0.0501 | 0.1650 | 0.3332 | 0.0004 | 0.962 |
| 20 | 1.62 | 0.0526 | 0.1709 | 0.3446 | 0.0007 | 0.928 |
| 21 | 1.65 | 0.0663 | 0.2131 | 0.4294 | 0.0006 | 0.745 |
| 22 | 1.68 | 0.0637 | 0.2068 | 0.4171 | 0.0006 | 0.767 |
| 23 | 1.73 | 0.0558 | 0.1828 | 0.3691 | 0.0004 | 0.869 |
| 24 | 1.82 | 0.0677 | 0.2185 | 0.4404 | 0.0006 | 0.726 |
| 25 | 1.85 | 0.0762 | 0.2440 | 0.4915 | 0.0005 | 0.651 |
| 26 | 1.88 | 0.0779 | 0.2510 | 0.5059 | 0.0006 | 0.633 |
| 27 | 1.92 | 0.0876 | 0.2790 | 0.5616 | 0.0005 | 0.570 |
| 28 | 1.97 | 0.0757 | 0.2481 | 0.5010 | 0.0005 | 0.640 |
| 29 | 1.99 | 0.0652 | 0.2146 | 0.4335 | 0.0005 | 0.740 |
| 30 | 2.05 | 0.1013 | 0.3236 | 0.6516 | 0.0006 | 0.491 |
| 31 | 2.08 | 0.0804 | 0.2602 | 0.5246 | 0.0005 | 0.611 |
| 32 | 2.11 | 0.0551 | 0.1801 | 0.3635 | 0.0006 | 0.881 |
| 33 | 2.16 | 0.0915 | 0.2930 | 0.5903 | 0.0010 | 0.541 |
| 34 | 2.21 | 0.0860 | 0.2761 | 0.5565 | 0.0009 | 0.574 |
| 35 | 2.24 | 0.0862 | 0.2751 | 0.5540 | 0.0009 | 0.577 |
| 36 | 2.26 | 0.0785 | 0.2527 | 0.5094 | 0.0008 | 0.628 |
| 37 | 2.29 | 0.0975 | 0.3112 | 0.6268 | 0.0008 | 0.510 |
| 38 | 2.36 | 0.0822 | 0.2671 | 0.5390 | 0.0007 | 0.594 |
| 39 | 2.37 | 0.0703 | 0.2278 | 0.4595 | 0.0008 | 0.696 |
| 40 | 2.44 | 0.0651 | 0.2095 | 0.4222 | 0.0011 | 0.756 |
| 41 | 2.45 | 0.1173 | 0.3725 | 0.7499 | 0.0010 | 0.426 |
| 42 | 2.54 | 0.0780 | 0.2472 | 0.4975 | 0.0012 | 0.641 |
| 43 | 2.60 | 0.0847 | 0.2734 | 0.5513 | 0.0009 | 0.580 |
| 44 | 2.66 | 0.1426 | 0.4449 | 0.8939 | 0.0011 | 0.357 |
| 45 | 2.67 | 0.0834 | 0.2687 | 0.5417 | 0.0011 | 0.590 |
| 46 | 2.76 | 0.0847 | 0.2712 | 0.5465 | 0.0005 | 0.586 |
| 47 | 2.77 | 0.1040 | 0.3277 | 0.6591 | 0.0008 | 0.485 |
| 48 | 2.81 | 0.0900 | 0.2876 | 0.5793 | 0.0009 | 0.552 |
| 49 | 2.87 | 0.1354 | 0.4280 | 0.8612 | 0.0009 | 0.371 |
| 50 | 2.89 | 0.1097 | 0.3483 | 0.7012 | 0.0011 | 0.455 |
| 51 | 2.96 | 0.0917 | 0.2929 | 0.5900 | 0.0008 | 0.542 |
| 52 | 3.00 | 0.0929 | 0.3000 | 0.6050 | 0.0012 | 0.528 |
| 53 | 3.09 | 0.1188 | 0.3752 | 0.7549 | 0.0016 | 0.422 |
| 54 | 3.12 | 0.1051 | 0.3370 | 0.6792 | 0.0009 | 0.471 |
| 55 | 3.13 | 0.0736 | 0.2335 | 0.4702 | 0.0006 | 0.680 |
| 56 | 3.19 | 0.1194 | 0.3788 | 0.7626 | 0.0015 | 0.419 |
| 57 | 3.20 | 0.1280 | 0.4001 | 0.8042 | 0.0016 | 0.396 |
| 58 | 3.25 | 0.0867 | 0.2775 | 0.5595 | 0.0013 | 0.571 |
| 59 | 3.28 | 0.1022 | 0.3231 | 0.6504 | 0.0009 | 0.491 |
| 60 | 3.30 | 0.1026 | 0.3232 | 0.6502 | 0.0014 | 0.490 |
| 61 | 3.34 | 0.0954 | 0.3025 | 0.6090 | 0.0013 | 0.524 |
| 62 | 3.42 | 0.1244 | 0.3891 | 0.7823 | 0.0012 | 0.408 |
| 63 | 3.50 | 0.0897 | 0.2828 | 0.5689 | 0.0014 | 0.560 |
| 64 | 3.51 | 0.1091 | 0.3462 | 0.6971 | 0.0013 | 0.458 |
| 65 | 3.53 | 0.0933 | 0.2926 | 0.5885 | 0.0015 | 0.541 |
| 66 | 3.57 | 0.0812 | 0.2535 | 0.5095 | 0.0012 | 0.625 |
| 67 | 3.59 | 0.1144 | 0.3631 | 0.7312 | 0.0014 | 0.437 |
| 68 | 3.65 | 0.1216 | 0.3812 | 0.7667 | 0.0021 | 0.415 |
| 69 | 3.70 | 0.1008 | 0.3184 | 0.6408 | 0.0019 | 0.497 |
| 70 | 3.75 | 0.1207 | 0.3703 | 0.7429 | 0.0009 | 0.429 |
| 71 | 3.78 | 0.1214 | 0.3791 | 0.7622 | 0.0021 | 0.417 |
| 72 | 3.81 | 0.1255 | 0.3905 | 0.7848 | 0.0022 | 0.405 |
| 73 | 3.83 | 0.1226 | 0.3788 | 0.7607 | 0.0023 | 0.418 |
| 74 | 3.92 | 0.1303 | 0.4002 | 0.8031 | 0.0018 | 0.396 |
| 75 | 3.95 | 0.1151 | 0.3586 | 0.7208 | 0.0019 | 0.441 |
| 76 | 4.01 | 0.0853 | 0.2646 | 0.5317 | 0.0019 | 0.597 |
| 77 | 4.04 | 0.0907 | 0.2838 | 0.5708 | 0.0016 | 0.558 |
| 78 | 4.05 | 0.0896 | 0.2757 | 0.5535 | 0.0024 | 0.572 |
| 79 | 4.08 | 0.1052 | 0.3307 | 0.6656 | 0.0035 | 0.476 |
| 80 | 4.13 | 0.1157 | 0.3554 | 0.7134 | 0.0022 | 0.445 |
| 81 | 4.15 | 0.0983 | 0.3060 | 0.6149 | 0.0011 | 0.518 |
| 82 | 4.16 | 0.1133 | 0.3472 | 0.6966 | 0.0016 | 0.456 |
| 83 | 4.23 | 0.0981 | 0.2990 | 0.5996 | 0.0016 | 0.529 |
| 84 | 4.25 | 0.0933 | 0.2923 | 0.5883 | 0.0013 | 0.542 |
| 85 | 4.29 | 0.0995 | 0.3038 | 0.6095 | 0.0015 | 0.521 |
| 86 | 4.35 | 0.0942 | 0.2905 | 0.5834 | 0.0008 | 0.546 |
| 87 | 4.37 | 0.0916 | 0.2835 | 0.5697 | 0.0016 | 0.558 |
| 88 | 4.40 | 0.1109 | 0.3435 | 0.6901 | 0.0017 | 0.461 |
| 89 | 4.45 | 0.1016 | 0.3090 | 0.6195 | 0.0009 | 0.514 |
| 90 | 4.51 | 0.1068 | 0.3243 | 0.6503 | 0.0017 | 0.488 |
| 91 | 4.66 | 0.1218 | 0.3629 | 0.7261 | 0.0039 | 0.434 |
| 92 | 4.71 | 0.1220 | 0.3624 | 0.7247 | 0.0030 | 0.436 |
| 93 | 4.79 | 0.1158 | 0.3412 | 0.6819 | 0.0034 | 0.462 |
| 94 | 4.84 | 0.1094 | 0.3236 | 0.6469 | 0.0033 | 0.487 |
| 95 | 4.86 | 0.1166 | 0.3405 | 0.6797 | 0.0023 | 0.464 |
| 96 | 4.90 | 0.1349 | 0.3973 | 0.7937 | 0.0029 | 0.398 |
| 97 | 5.00 | 0.1461 | 0.4282 | 0.8551 | 0.0027 | 0.369 |
| 98 | 5.02 | 0.1325 | 0.3886 | 0.7760 | 0.0021 | 0.407 |
| 99 | 5.04 | 0.1477 | 0.4313 | 0.8611 | 0.0038 | 0.366 |
| 100 | 5.09 | 0.1496 | 0.4338 | 0.8652 | 0.0045 | 0.363 |
| 101 | 5.12 | 0.1334 | 0.3848 | 0.7671 | 0.0027 | 0.411 |
| 102 | 5.15 | 0.1271 | 0.3738 | 0.7470 | 0.0034 | 0.422 |
| 103 | 5.18 | 0.1267 | 0.3669 | 0.7317 | 0.0036 | 0.430 |
| 104 | 5.22 | 0.1602 | 0.4559 | 0.9073 | 0.0079 | 0.343 |
| 105 | 5.23 | 0.1562 | 0.4467 | 0.8895 | 0.0052 | 0.352 |
| 106 | 5.31 | 0.1480 | 0.4220 | 0.8401 | 0.0047 | 0.373 |
| 107 | 5.34 | 0.1412 | 0.4046 | 0.8060 | 0.0087 | 0.385 |
| 108 | 5.42 | 0.1408 | 0.3988 | 0.7935 | 0.0039 | 0.395 |
| 109 | 5.47 | 0.1330 | 0.3761 | 0.7481 | 0.0034 | 0.419 |
| 110 | 5.50 | 0.1417 | 0.3982 | 0.7916 | 0.0042 | 0.396 |
| 111 | 5.53 | 0.1268 | 0.3603 | 0.7171 | 0.0051 | 0.436 |
| 112 | 5.55 | 0.1511 | 0.4290 | 0.8537 | 0.0035 | 0.368 |
| 113 | 5.63 | 0.1449 | 0.4100 | 0.8156 | 0.0031 | 0.385 |
| 114 | 5.66 | 0.1504 | 0.4213 | 0.8371 | 0.0036 | 0.375 |
| 115 | 5.70 | 0.1471 | 0.4121 | 0.8187 | 0.0064 | 0.380 |
| 116 | 5.81 | 0.1360 | 0.3832 | 0.7619 | 0.0066 | 0.408 |
| 117 | 5.87 | 0.1429 | 0.4004 | 0.7957 | 0.0061 | 0.392 |
| 118 | 5.94 | 0.1570 | 0.4386 | 0.8710 | 0.0416 | 0.331 |
| 119 | 6.04 | 0.1409 | 0.3938 | 0.7822 | 0.0067 | 0.397 |
| 120 | 6.07 | 0.1396 | 0.3903 | 0.7755 | 0.0007 | 0.407 |
| 121 | 6.17 | 0.1639 | 0.4514 | 0.8951 | 0.0028 | 0.350 |
| 122 | 6.29 | 0.1291 | 0.3595 | 0.7140 | 0.0024 | 0.440 |
| 123 | 6.36 | 0.1610 | 0.4434 | 0.8793 | 0.0051 | 0.355 |
| 124 | 6.43 | 0.1811 | 0.4927 | 0.9756 | 0.0277 | 0.306 |
| 125 | 6.47 | 0.1645 | 0.4467 | 0.8844 | 0.0071 | 0.351 |
| 126 | 6.54 | 0.1295 | 0.3549 | 0.7034 | 0.0227 | 0.422 |
| 127 | 6.61 | 0.2141 | 0.5736 | 1.1336 | 0.0251 | 0.266 |
| 128 | 6.67 | 0.1714 | 0.4596 | 0.9085 | 0.0248 | 0.329 |
| 129 | 6.96 | 0.1137 | 0.3060 | 0.6052 | 0.0010 | 0.518 |
| 130 | 7.02 | 0.1077 | 0.2890 | 0.5715 | 0.0017 | 0.547 |
| 131 | 7.06 | 0.1559 | 0.4085 | 0.8052 | 0.0017 | 0.388 |
| 132 | 7.20 | 0.1220 | 0.3212 | 0.6337 | 0.0008 | 0.494 |
| 133 | 7.46 | 0.1108 | 0.2873 | 0.5656 | 0.0010 | 0.552 |
| 134 | 7.54 | 0.1033 | 0.2683 | 0.5283 | 0.0003 | 0.593 |
| 135 | 7.63 | 0.1162 | 0.2964 | 0.5825 | 0.0084 | 0.522 |
| 136 | 7.66 | 0.1358 | 0.3483 | 0.6848 | 0.0026 | 0.453 |
| 137 | 7.85 | 0.1177 | 0.2962 | 0.5811 | 0.0033 | 0.531 |
| 138 | 7.91 | 0.1392 | 0.3480 | 0.6820 | 0.0130 | 0.441 |
| 139 | 7.96 | 0.0980 | 0.2481 | 0.4869 | 0.0045 | 0.630 |
| 140 | 8.13 | 0.1166 | 0.2909 | 0.5700 | 0.0124 | 0.525 |
| 141 | 8.42 | 0.0731 | 0.1805 | 0.3531 | 0.0042 | 0.862 |
| 142 | 8.42 | 0.1356 | 0.3332 | 0.6516 | 0.0021 | 0.475 |
| 143 | 8.68 | 0.0773 | 0.1906 | 0.3726 | 0.0572 | 0.642 |
| 144 | 8.87 | 0.0606 | 0.1484 | 0.2899 | 0.0646 | 0.747 |

Over the whole mesh at 300 K, with the branches numbered by frequency and the means weighted by heat capacity:

| Branch | Mean THz | Heat capacity (kJ/(m³ K)) | Mean speed (km/s) | Mean width (THz) | Particle conductivity (mW/(m K)) |
| --- | --- | --- | --- | --- | --- |
| 1 | 0.58 | 17.0 | 0.652 | 0.2395 | 5.0 |
| 2 | 0.72 | 16.9 | 0.521 | 0.2081 | 9.1 |
| 3 | 0.85 | 16.9 | 0.441 | 0.1809 | 3.0 |
| 4 | 0.93 | 17.1 | 0.473 | 0.1689 | 2.0 |
| 5 | 1.02 | 17.1 | 0.458 | 0.1583 | 3.0 |
| 6 | 1.08 | 17.1 | 0.388 | 0.1691 | 1.5 |
| 7 | 1.13 | 17.1 | 0.356 | 0.1800 | 1.1 |
| 8 | 1.19 | 17.1 | 0.372 | 0.1843 | 1.0 |
| 9 | 1.24 | 17.1 | 0.360 | 0.1937 | 0.9 |
| 10 | 1.29 | 17.1 | 0.316 | 0.2012 | 0.7 |
| 11 | 1.34 | 17.1 | 0.316 | 0.1882 | 0.6 |
| 12 | 1.39 | 17.1 | 0.350 | 0.1893 | 0.8 |
| 13 | 1.43 | 17.1 | 0.348 | 0.1949 | 0.9 |
| 14 | 1.47 | 17.1 | 0.339 | 0.1795 | 1.3 |
| 15 | 1.51 | 17.1 | 0.302 | 0.1848 | 0.6 |
| 16 | 1.55 | 17.1 | 0.281 | 0.1935 | 0.5 |
| 17 | 1.58 | 17.1 | 0.306 | 0.2029 | 0.7 |
| 18 | 1.62 | 17.1 | 0.275 | 0.2079 | 0.7 |
| 19 | 1.66 | 17.0 | 0.243 | 0.2072 | 0.4 |
| 20 | 1.69 | 17.0 | 0.236 | 0.2159 | 0.3 |
| 21 | 1.72 | 17.0 | 0.259 | 0.2252 | 0.4 |
| 22 | 1.76 | 17.0 | 0.282 | 0.2178 | 0.5 |
| 23 | 1.80 | 17.0 | 0.275 | 0.2321 | 0.4 |
| 24 | 1.84 | 17.0 | 0.242 | 0.2253 | 0.4 |
| 25 | 1.88 | 17.0 | 0.225 | 0.2312 | 0.3 |
| 26 | 1.92 | 17.0 | 0.260 | 0.2320 | 0.4 |
| 27 | 1.96 | 17.0 | 0.260 | 0.2324 | 0.4 |
| 28 | 2.00 | 17.0 | 0.280 | 0.2354 | 0.5 |
| 29 | 2.04 | 17.0 | 0.265 | 0.2407 | 0.5 |
| 30 | 2.08 | 17.0 | 0.285 | 0.2509 | 0.6 |
| 31 | 2.11 | 17.0 | 0.269 | 0.2587 | 0.3 |
| 32 | 2.15 | 17.0 | 0.224 | 0.2569 | 0.3 |
| 33 | 2.18 | 17.0 | 0.285 | 0.2574 | 0.4 |
| 34 | 2.22 | 17.0 | 0.233 | 0.2596 | 0.2 |
| 35 | 2.25 | 17.0 | 0.214 | 0.2610 | 0.2 |
| 36 | 2.29 | 17.0 | 0.247 | 0.2658 | 0.3 |
| 37 | 2.32 | 17.0 | 0.258 | 0.2624 | 0.3 |
| 38 | 2.36 | 16.9 | 0.240 | 0.2648 | 0.3 |
| 39 | 2.40 | 16.9 | 0.237 | 0.2660 | 0.3 |
| 40 | 2.44 | 16.9 | 0.266 | 0.2744 | 0.3 |
| 41 | 2.48 | 16.9 | 0.277 | 0.2820 | 0.4 |
| 42 | 2.52 | 16.9 | 0.304 | 0.2817 | 0.5 |
| 43 | 2.56 | 16.9 | 0.299 | 0.2864 | 0.4 |
| 44 | 2.61 | 16.9 | 0.260 | 0.3104 | 0.3 |
| 45 | 2.66 | 16.9 | 0.274 | 0.3215 | 0.3 |
| 46 | 2.70 | 16.9 | 0.301 | 0.3092 | 0.4 |
| 47 | 2.74 | 16.9 | 0.271 | 0.3212 | 0.3 |
| 48 | 2.79 | 16.9 | 0.316 | 0.3187 | 0.4 |
| 49 | 2.84 | 16.9 | 0.339 | 0.3141 | 0.5 |
| 50 | 2.89 | 16.8 | 0.240 | 0.3241 | 0.2 |
| 51 | 2.93 | 16.8 | 0.239 | 0.3239 | 0.2 |
| 52 | 2.98 | 16.8 | 0.267 | 0.3245 | 0.3 |
| 53 | 3.02 | 16.8 | 0.238 | 0.3123 | 0.2 |
| 54 | 3.07 | 16.8 | 0.281 | 0.3133 | 0.3 |
| 55 | 3.10 | 16.8 | 0.266 | 0.3203 | 0.3 |
| 56 | 3.15 | 16.8 | 0.244 | 0.3231 | 0.3 |
| 57 | 3.19 | 16.8 | 0.241 | 0.3419 | 0.2 |
| 58 | 3.24 | 16.8 | 0.247 | 0.3445 | 0.2 |
| 59 | 3.27 | 16.8 | 0.248 | 0.3455 | 0.2 |
| 60 | 3.32 | 16.7 | 0.243 | 0.3410 | 0.2 |
| 61 | 3.35 | 16.7 | 0.206 | 0.3482 | 0.2 |
| 62 | 3.40 | 16.7 | 0.243 | 0.3505 | 0.2 |
| 63 | 3.45 | 16.7 | 0.229 | 0.3465 | 0.2 |
| 64 | 3.50 | 16.7 | 0.233 | 0.3347 | 0.2 |
| 65 | 3.54 | 16.7 | 0.215 | 0.3273 | 0.2 |
| 66 | 3.58 | 16.7 | 0.229 | 0.3514 | 0.2 |
| 67 | 3.63 | 16.7 | 0.214 | 0.3509 | 0.2 |
| 68 | 3.67 | 16.7 | 0.204 | 0.3547 | 0.1 |
| 69 | 3.71 | 16.7 | 0.183 | 0.3668 | 0.1 |
| 70 | 3.75 | 16.6 | 0.196 | 0.3500 | 0.1 |
| 71 | 3.79 | 16.6 | 0.203 | 0.3429 | 0.2 |
| 72 | 3.83 | 16.6 | 0.189 | 0.3368 | 0.1 |
| 73 | 3.86 | 16.6 | 0.171 | 0.3392 | 0.1 |
| 74 | 3.90 | 16.6 | 0.192 | 0.3242 | 0.1 |
| 75 | 3.94 | 16.6 | 0.167 | 0.3212 | 0.1 |
| 76 | 3.97 | 16.6 | 0.184 | 0.3206 | 0.1 |
| 77 | 4.01 | 16.6 | 0.181 | 0.3160 | 0.1 |
| 78 | 4.04 | 16.6 | 0.180 | 0.3140 | 0.1 |
| 79 | 4.09 | 16.5 | 0.208 | 0.3246 | 0.2 |
| 80 | 4.13 | 16.5 | 0.229 | 0.3354 | 0.2 |
| 81 | 4.18 | 16.5 | 0.271 | 0.3395 | 0.2 |
| 82 | 4.22 | 16.5 | 0.251 | 0.3436 | 0.2 |
| 83 | 4.27 | 16.5 | 0.260 | 0.3427 | 0.2 |
| 84 | 4.32 | 16.5 | 0.241 | 0.3397 | 0.2 |
| 85 | 4.37 | 16.5 | 0.287 | 0.3404 | 0.3 |
| 86 | 4.43 | 16.4 | 0.300 | 0.3353 | 0.3 |
| 87 | 4.48 | 16.4 | 0.297 | 0.3293 | 0.3 |
| 88 | 4.52 | 16.4 | 0.241 | 0.3199 | 0.2 |
| 89 | 4.56 | 16.4 | 0.261 | 0.3249 | 0.3 |
| 90 | 4.61 | 16.4 | 0.270 | 0.3367 | 0.3 |
| 91 | 4.66 | 16.4 | 0.241 | 0.3434 | 0.2 |
| 92 | 4.71 | 16.4 | 0.262 | 0.3394 | 0.2 |
| 93 | 4.76 | 16.3 | 0.256 | 0.3484 | 0.2 |
| 94 | 4.80 | 16.3 | 0.227 | 0.3505 | 0.2 |
| 95 | 4.84 | 16.3 | 0.223 | 0.3573 | 0.2 |
| 96 | 4.88 | 16.3 | 0.198 | 0.3757 | 0.1 |
| 97 | 4.92 | 16.3 | 0.223 | 0.3705 | 0.2 |
| 98 | 4.96 | 16.3 | 0.227 | 0.3768 | 0.2 |
| 99 | 5.00 | 16.3 | 0.235 | 0.3867 | 0.2 |
| 100 | 5.05 | 16.2 | 0.202 | 0.3908 | 0.1 |
| 101 | 5.09 | 16.2 | 0.214 | 0.3992 | 0.1 |
| 102 | 5.14 | 16.2 | 0.178 | 0.4149 | 0.1 |
| 103 | 5.18 | 16.2 | 0.193 | 0.4070 | 0.1 |
| 104 | 5.22 | 16.2 | 0.165 | 0.4082 | 0.1 |
| 105 | 5.25 | 16.2 | 0.155 | 0.4216 | 0.1 |
| 106 | 5.30 | 16.2 | 0.192 | 0.4160 | 0.1 |
| 107 | 5.34 | 16.1 | 0.169 | 0.4244 | 0.1 |
| 108 | 5.39 | 16.1 | 0.200 | 0.4166 | 0.1 |
| 109 | 5.44 | 16.1 | 0.205 | 0.4096 | 0.1 |
| 110 | 5.49 | 16.1 | 0.210 | 0.4128 | 0.1 |
| 111 | 5.53 | 16.1 | 0.166 | 0.4093 | 0.1 |
| 112 | 5.59 | 16.0 | 0.184 | 0.4165 | 0.1 |
| 113 | 5.65 | 16.0 | 0.238 | 0.4203 | 0.2 |
| 114 | 5.71 | 16.0 | 0.211 | 0.4155 | 0.1 |
| 115 | 5.77 | 16.0 | 0.189 | 0.4227 | 0.1 |
| 116 | 5.82 | 16.0 | 0.124 | 0.4301 | 0.0 |
| 117 | 5.87 | 15.9 | 0.197 | 0.4380 | 0.1 |
| 118 | 5.94 | 15.9 | 0.141 | 0.4326 | 0.1 |
| 119 | 6.04 | 15.9 | 0.219 | 0.4005 | 0.1 |
| 120 | 6.13 | 15.8 | 0.304 | 0.3889 | 0.3 |
| 121 | 6.24 | 15.8 | 0.290 | 0.3839 | 0.3 |
| 122 | 6.31 | 15.8 | 0.235 | 0.4231 | 0.2 |
| 123 | 6.37 | 15.7 | 0.207 | 0.4840 | 0.1 |
| 124 | 6.43 | 15.7 | 0.192 | 0.4460 | 0.1 |
| 125 | 6.49 | 15.7 | 0.210 | 0.4393 | 0.1 |
| 126 | 6.54 | 15.7 | 0.205 | 0.4154 | 0.1 |
| 127 | 6.61 | 15.6 | 0.185 | 0.4956 | 0.1 |
| 128 | 6.67 | 15.6 | 0.214 | 0.4731 | 0.1 |
| 129 | 6.80 | 15.6 | 0.493 | 0.3304 | 0.9 |
| 130 | 7.00 | 15.5 | 0.533 | 0.3392 | 0.9 |
| 131 | 7.14 | 15.4 | 0.354 | 0.3221 | 0.5 |
| 132 | 7.27 | 15.3 | 0.418 | 0.3082 | 0.6 |
| 133 | 7.40 | 15.3 | 0.234 | 0.3140 | 0.2 |
| 134 | 7.50 | 15.2 | 0.191 | 0.2983 | 0.1 |
| 135 | 7.61 | 15.2 | 0.275 | 0.3254 | 0.3 |
| 136 | 7.70 | 15.1 | 0.339 | 0.3180 | 0.4 |
| 137 | 7.81 | 15.1 | 0.222 | 0.3085 | 0.2 |
| 138 | 7.95 | 15.0 | 0.222 | 0.3215 | 0.2 |
| 139 | 8.01 | 15.0 | 0.098 | 0.2896 | 0.0 |
| 140 | 8.14 | 14.9 | 0.149 | 0.3180 | 0.1 |
| 141 | 8.30 | 14.8 | 0.195 | 0.3298 | 0.1 |
| 142 | 8.45 | 14.8 | 0.063 | 0.2746 | 0.0 |
| 143 | 8.69 | 14.6 | 0.048 | 0.2815 | 0.0 |
| 144 | 8.89 | 14.5 | 0.055 | 0.2660 | 0.0 |

The heat capacity comes to 2.37 MJ/(m³ K), and the last column to 0.0631 W/(m K). The mean mode moves at 0.25 km/s and has a width of 0.32 THz, against a mean spacing between branches of 8.90/144 = 0.062 THz. Weighted by the particle conductivity, the median speed is 0.62 km/s, the median lifetime 0.79 ps and the median mean free path 0.45 nm.

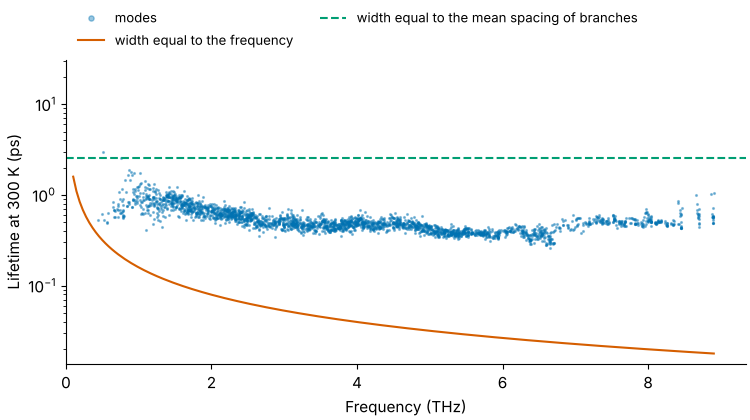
The lifetimes at 300 K of 2,500 modes of ordering F2-183, picked at random from the mesh's distinct wave vectors. Modes below the dashed line overlap their neighbours, as do some above it where branches crowd. Below the solid line a mode would hardly oscillate, and none of those drawn lies there.

### The conductivity

Conductivities are in W/(m K). x, y and z are the Cartesian axes in which the conventional cell's unit vectors are a = (1.000, −0.003, 0.003), b = (0.040, 0.999, −0.002), c = (0.096, 0.341, 0.935).

| T (K) | xx | yy | zz | yz | xz | xy | Mean as particles | Mean between branches | Mean in total | Width ÷ frequency, capped at 100%, mean by heat capacity |
| --- | --- | --- | --- | --- | --- | --- | --- | --- | --- | --- |
| 50 | 0.515 | 0.483 | 0.540 | 0.011 | 0.057 | 0.000 | 0.321 | 0.192 | 0.513 | 1.7% |
| 100 | 0.533 | 0.534 | 0.538 | 0.020 | 0.060 | −0.006 | 0.174 | 0.361 | 0.535 | 3.4% |
| 150 | 0.537 | 0.547 | 0.540 | 0.022 | 0.063 | −0.009 | 0.121 | 0.420 | 0.541 | 5.0% |
| 200 | 0.528 | 0.542 | 0.536 | 0.022 | 0.064 | −0.010 | 0.093 | 0.442 | 0.535 | 6.5% |
| 300 | 0.506 | 0.521 | 0.525 | 0.022 | 0.064 | −0.010 | 0.063 | 0.454 | 0.517 | 9.7% |
| 400 | 0.486 | 0.501 | 0.516 | 0.022 | 0.063 | −0.009 | 0.048 | 0.454 | 0.501 | 12.9% |
| 500 | 0.470 | 0.484 | 0.508 | 0.021 | 0.062 | −0.009 | 0.038 | 0.449 | 0.487 | 16.1% |
| 600 | 0.456 | 0.470 | 0.501 | 0.021 | 0.060 | −0.009 | 0.032 | 0.443 | 0.475 | 19.3% |
| 750 | 0.438 | 0.451 | 0.490 | 0.020 | 0.057 | −0.009 | 0.026 | 0.434 | 0.459 | 24.0% |
| 900 | 0.422 | 0.435 | 0.479 | 0.019 | 0.054 | −0.009 | 0.021 | 0.424 | 0.445 | 28.7% |

At 300 K the principal values are 0.445, 0.525 and 0.582, and the terms between branches give 88% of the mean. From 300 to 600 K the mean goes as T to the power −0.12, where particles with a classical heat capacity would give −1. The value at 50 K hangs on few modes, and is the least sure.

With the heat capacity C, the mean conductivity gives the diffusivity κ/C, which sets how fast a change of temperature spreads, and the effusivity √(κC), which sets how much heat a surface takes up.

| T (K) | κ (W/(m K)) | C (MJ/(m³ K)) | Diffusivity (mm²/s) | Effusivity (W √s/(m² K)) |
| --- | --- | --- | --- | --- |
| 100 | 0.535 | 1.79 | 0.299 | 980 |
| 300 | 0.517 | 2.37 | 0.219 | 1110 |
| 600 | 0.475 | 2.44 | 0.195 | 1080 |

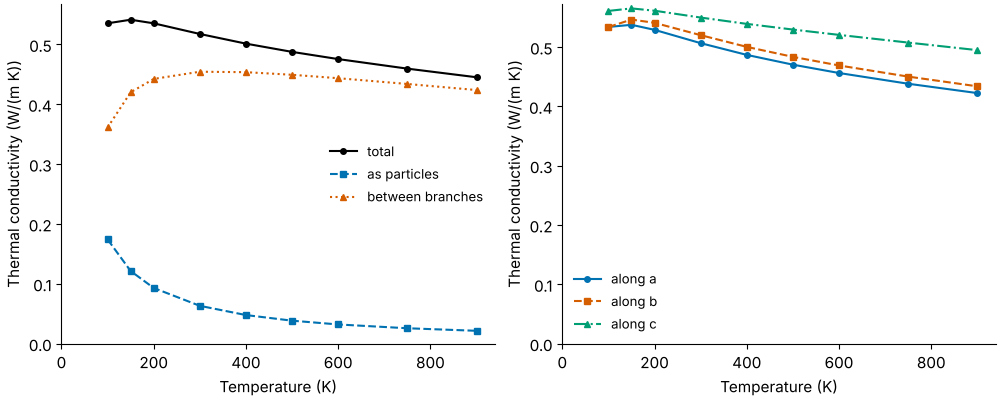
The lattice's thermal conductivity of ordering F2-183, from the first run (on a mesh, with Lorentzian lines), as the mean over directions with its two parts (left), and in total along the conventional cell's axes (right).

### Which phonons carry it

| Frequency (THz) | Particle conductivity at 300 K (mW/(m K)) |
| --- | --- |
| 0.00 to 0.45 | 1.6 |
| 0.45 to 0.89 | 16.2 |
| 0.89 to 1.34 | 10.1 |
| 1.34 to 1.78 | 7.2 |
| 1.78 to 2.23 | 4.7 |
| 2.23 to 2.67 | 3.6 |
| 2.67 to 3.12 | 3.3 |
| 3.12 to 3.56 | 2.1 |
| 3.56 to 4.01 | 1.5 |
| 4.01 to 4.45 | 2.0 |
| 4.45 to 4.90 | 2.1 |
| 4.90 to 5.34 | 1.2 |
| 5.34 to 5.79 | 0.9 |
| 5.79 to 6.23 | 0.8 |
| 6.23 to 6.68 | 0.8 |
| 6.68 to 7.12 | 2.0 |
| 7.12 to 7.57 | 1.5 |
| 7.57 to 8.01 | 1.0 |
| 8.01 to 8.46 | 0.2 |
| 8.46 to 8.90 | 0.0 |

| Mean free path up to (nm) | Share of the particle conductivity |
| --- | --- |
| 0.060 | 0.8% |
| 0.12 | 7.5% |
| 0.24 | 28.8% |
| 0.48 | 51.8% |
| 0.96 | 66.2% |
| 1.9 | 74.5% |
| 3.9 | 78.7% |
| 7.7 | 86.0% |

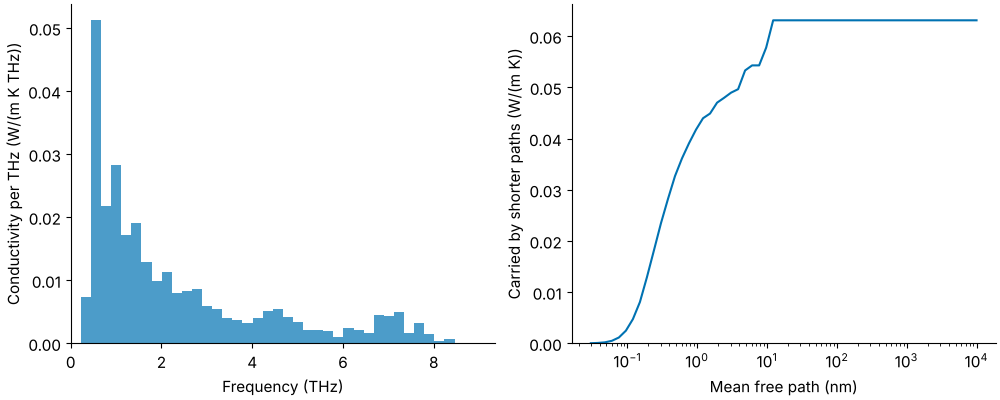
Which phonons of ordering F2-183 carry the particle part of the conductivity at 300 K, by frequency (left) and accumulated over mean free path (right). Half of it comes from under 1.5 THz, and half from paths shorter than 0.45 nm.

Walls a distance L apart add a rate of about v/L to each mode. This is the mean conductivity with them, taking the terms between branches as unchanged, beside that of an isotopically pure crystal.

| T (K) | Large crystal | L = 10 nm | L = 30 nm | L = 100 nm | L = 1,000 nm | No isotopes |
| --- | --- | --- | --- | --- | --- | --- |
| 100 | 0.535 | 0.486 | 0.508 | 0.524 | 0.534 | 0.536 |
| 300 | 0.517 | 0.509 | 0.514 | 0.516 | 0.517 | 0.518 |
| 600 | 0.475 | 0.473 | 0.474 | 0.475 | 0.475 | 0.476 |

### Convergence

At 300 K, as means over directions in W/(m K):

| Run | Wave vectors | Range of the constants (Å) | As particles | Between branches | Total |
| --- | --- | --- | --- | --- | --- |
| Main | 96 | 5.43 | 0.063 | 0.454 | 0.517 |
| Coarser mesh | 45 | 5.43 | 0.054 | 0.452 | 0.507 |
| Coarser mesh and shorter range | 45 | 4.46 | 0.051 | 0.451 | 0.502 |

The runs' differences give an error bar on the mean at 300 K. Where the finer mesh gives more, what a mesh misses is taken to go as its spacing.

| Source | Arithmetic | Change (W/(m K)) |
| --- | --- | --- |
| Mesh, carried on to an endless one | (0.517 − 0.507)/(∛(96/45) − 1) | 0.035 |
| Range of the constants | 0.502 − 0.507 | −0.005 |

The root of the sum of their squares is 0.035 W/(m K).

A finite mesh misses the longest sound waves, and relaxation times treat collisions that keep the crystal momentum as if they resisted the flow. Both tend to make the value too low, and leaving out four-phonon scattering and defects makes it too high.

## Ordering F2-567

The structure (48 atoms in the primitive cell) is at rest in the potential, and its harmonic constants come from a supercell of 2544 atoms.

Further known sources of error: the mesh of k-points or wave vectors.
